# The vibrations of Mn2Zn3Cu2Ni2Cl18

The nominal charges in Mn2Zn3Cu2Ni2Cl18 are Mn +2, Zn +2, Cu +2, Ni +2 and Cl -1. These are the harmonic vibrations of its low states, in a learned interatomic potential.

## S1, at 0.0 meV/atom

Harmonic phonons, in a supercell of 108 atoms: the mean frequency is 5.33 THz and the highest 9.64 THz.
This small supercell only interpolates most wave vectors, so imaginary modes in it are weak evidence of instability. They came out at q = (0, 0.5, 0), 0.69i THz (its cell is too large to follow); q = (0, 0.5, 0.5), 0.58i THz (its cell is too large to follow).
On the mesh, 0.2% of the modes came out below 0.3i THz. Imaginary modes count as real in what follows.
The zero-point energy is 33.1 meV/atom. The vibrational free energy is -19.1 meV/atom at 300 K and -320.2 at 900 K, with entropies of 3.95 and 7.15 k per atom.

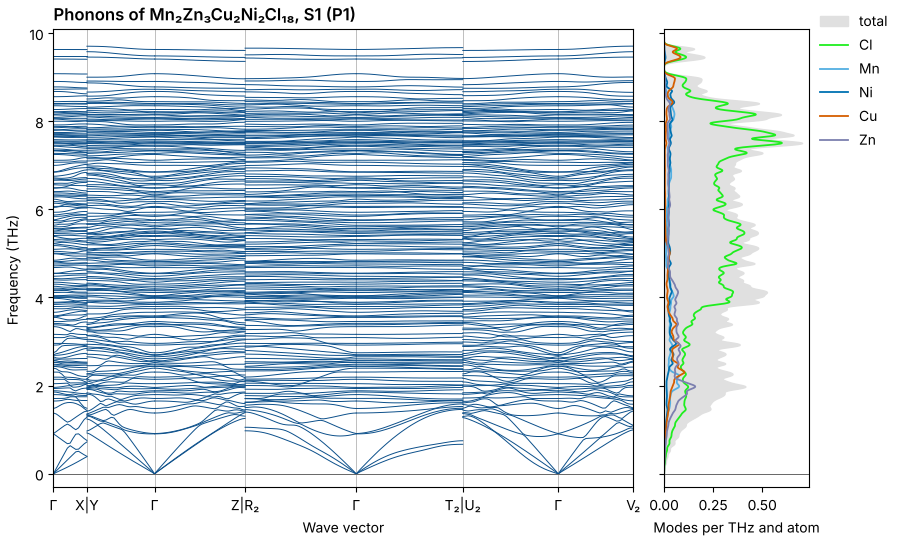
The phonon dispersion of S1, the lowest state, and its density of states by element, from finite displacements in a supercell of 864 atoms in the learned potential, with no splitting of longitudinal and transverse optical modes at Γ. No branch is imaginary. The search's smaller supercell had given 0.69i THz at q = (0, 0.5, 0), which this one doesn't bear out. The top tenth of the frequency range, which ends near 9.7 THz, is 57% Cl and 35% Cu by kinetic energy, and the lowest 15% of the modes are 38% Cl, 26% Zn and 15% Cu.

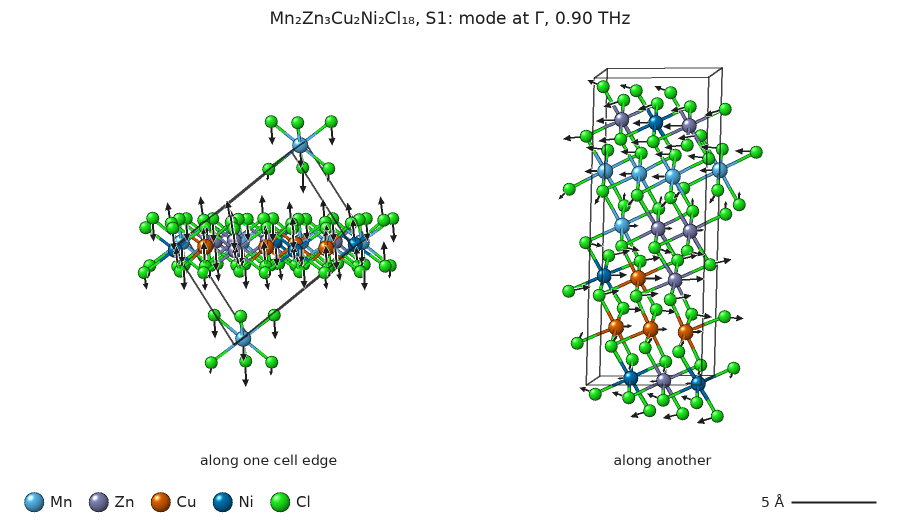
The lowest optical mode at Γ, in S1: 0.90 THz (30 cm⁻¹). By kinetic energy it is 51% Cl and 23% Zn. The arrows give the atoms' displacements, much enlarged and seen along two edges of the cell. Those under 15% of the largest are left out.

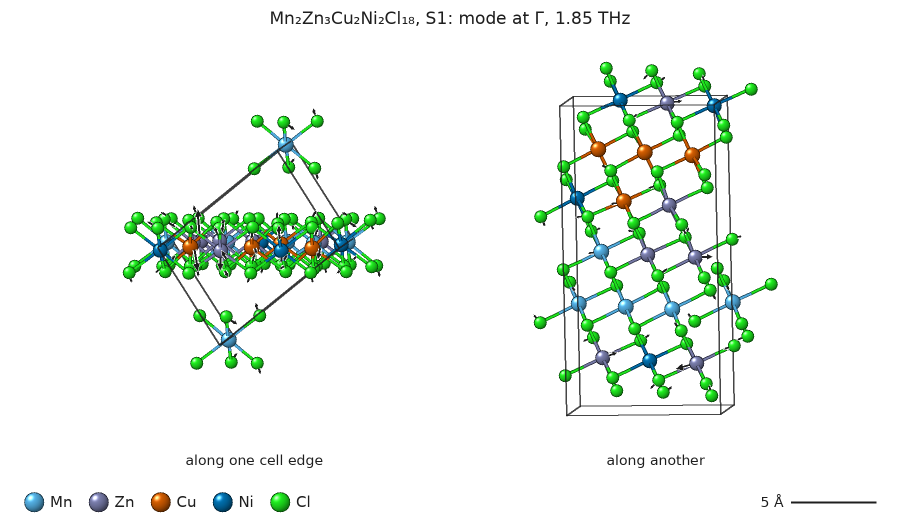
The mode at Γ in which Zn carries most of the motion, in S1: 1.85 THz (62 cm⁻¹). By kinetic energy it is 64% Zn and 26% Cl. The arrows give the atoms' displacements, much enlarged and seen along two edges of the cell. Those under 15% of the largest are left out.

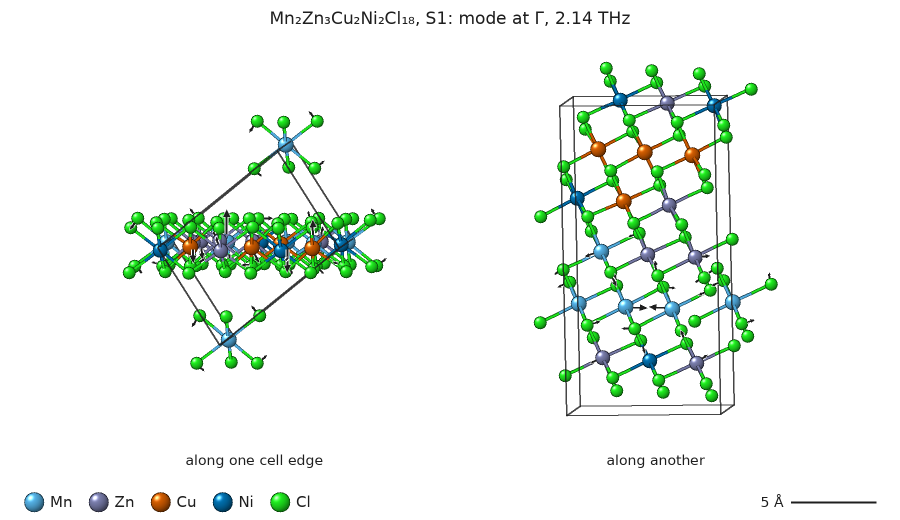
The mode at Γ in which Mn carries most of the motion, in S1: 2.14 THz (71 cm⁻¹). By kinetic energy it is 50% Mn, 24% Cl and 21% Zn. The arrows give the atoms' displacements, much enlarged and seen along two edges of the cell. Those under 15% of the largest are left out.

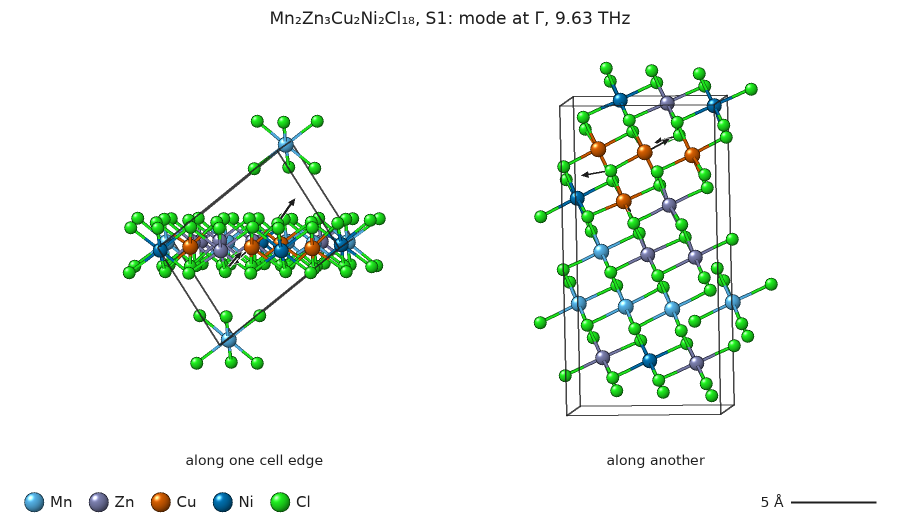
The highest mode at Γ, in S1: 9.63 THz (321 cm⁻¹). By kinetic energy it is 55% Cl and 44% Cu. The arrows give the atoms' displacements, much enlarged and seen along two edges of the cell. Those under 15% of the largest are left out.

## S101, at +0.3 meV/atom

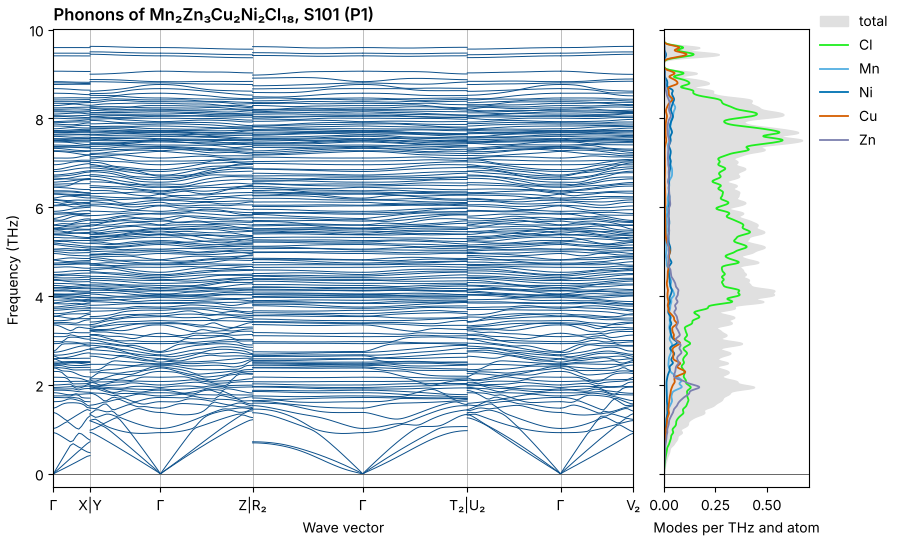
The phonon dispersion of S101, at +0.3 meV/atom, and its density of states by element, from finite displacements in a supercell of 864 atoms in the learned potential, with no splitting of longitudinal and transverse optical modes at Γ. No branch is imaginary. The top tenth of the frequency range, which ends near 9.6 THz, is 56% Cl and 35% Cu by kinetic energy, and the lowest 15% of the modes are 38% Cl, 26% Zn and 15% Cu.
